# Thermal expansion and heat capacity: YScAl16Hg2O28, polymorph F2

The nominal charges in YScAl16Hg2O28 are Y +3, Sc +3, Al +3, Hg +1 and O -2.

The phonons here are calculated in the learned interatomic potential that was used for the structure search.

A harmonic crystal doesn't expand. A real one does because its frequencies change with strain, so that straining it can lower the phonons' free energy at the cost of some elastic energy. Two routes are taken. The first expands to first order about the static structure, which gives every direction. The second finds the least of the free energy over several volumes, which also gives the bulk modulus against temperature, but it keeps the static shape of the cell at each volume. Neither includes the change of frequency that the phonons' own amplitudes bring.

Polymorph F2's values are those of ordering F2-1 (P1, 48 atoms) alone. It stands for 99% of the weight at 300 K, which is its own and that of any other orderings that weren't calculated and are assigned to it. It is periodic, so disorder among the sites isn't included.

## Polymorph F2

The ordering (P1, 48 atoms) was taken from DFT and relaxed again in the learned potential, since phonons need a structure at rest in the forces that are used. Its volume went from 10.428 to 10.403 Å³ per atom, a change of −0.2%, and the furthest that an atom moved within the cell was 0.121 Å. The conventional cell is then a = 7.191, b = 7.403 and c = 9.610 Å, with α = 96.9°, β = 96.5° and γ = 97.4°.

The force constants come from moving each of the 48 atoms of the primitive cell by ±0.02 Å along three axes, in a supercell of 3408 atoms whose shortest repeat is 33.7 Å. On a mesh of 8×8×6 wave vectors, which avoids Γ, the frequencies reach 28.50 THz and average 13.95 THz. The lowest is 0.55 THz, so none is imaginary.

The mesh's modes are spread as follows, per atom of the crystal. Each mode is divided among the elements by their shares of its kinetic energy.

| Frequency (THz) | All | O | Al | Sc | Y | Hg |
| --- | --- | --- | --- | --- | --- | --- |
| 0.00 to 0.95 | 0.0217 | 0.0004 | 0.0004 | 0.0000 | 0.0001 | 0.0207 |
| 0.95 to 1.90 | 0.0669 | 0.0031 | 0.0027 | 0.0003 | 0.0016 | 0.0592 |
| 1.90 to 2.85 | 0.0354 | 0.0063 | 0.0057 | 0.0008 | 0.0035 | 0.0190 |
| 2.85 to 3.80 | 0.0544 | 0.0148 | 0.0134 | 0.0041 | 0.0197 | 0.0024 |
| 3.80 to 4.75 | 0.0628 | 0.0199 | 0.0217 | 0.0066 | 0.0127 | 0.0018 |
| 4.75 to 5.70 | 0.0954 | 0.0347 | 0.0330 | 0.0064 | 0.0083 | 0.0131 |
| 5.70 to 6.65 | 0.1107 | 0.0476 | 0.0458 | 0.0078 | 0.0050 | 0.0044 |
| 6.65 to 7.60 | 0.1217 | 0.0579 | 0.0527 | 0.0068 | 0.0032 | 0.0011 |
| 7.60 to 8.55 | 0.1348 | 0.0691 | 0.0583 | 0.0045 | 0.0022 | 0.0007 |
| 8.55 to 9.50 | 0.1496 | 0.0767 | 0.0678 | 0.0032 | 0.0015 | 0.0005 |
| 9.50 to 10.45 | 0.1470 | 0.0781 | 0.0656 | 0.0022 | 0.0009 | 0.0003 |
| 10.45 to 11.40 | 0.1432 | 0.0810 | 0.0592 | 0.0021 | 0.0007 | 0.0003 |
| 11.40 to 12.35 | 0.1488 | 0.0887 | 0.0565 | 0.0027 | 0.0007 | 0.0002 |
| 12.35 to 13.30 | 0.1471 | 0.0917 | 0.0514 | 0.0031 | 0.0008 | 0.0002 |
| 13.30 to 14.25 | 0.1443 | 0.0904 | 0.0494 | 0.0040 | 0.0004 | 0.0001 |
| 14.25 to 15.20 | 0.1451 | 0.0902 | 0.0520 | 0.0025 | 0.0003 | 0.0001 |
| 15.20 to 16.15 | 0.1294 | 0.0795 | 0.0483 | 0.0013 | 0.0002 | 0.0002 |
| 16.15 to 17.10 | 0.1362 | 0.0909 | 0.0437 | 0.0009 | 0.0001 | 0.0005 |
| 17.10 to 18.05 | 0.1247 | 0.0806 | 0.0432 | 0.0007 | 0.0001 | 0.0001 |
| 18.05 to 19.00 | 0.1178 | 0.0792 | 0.0380 | 0.0005 | 0.0001 | 0.0000 |
| 19.00 to 19.96 | 0.1071 | 0.0763 | 0.0304 | 0.0003 | 0.0001 | 0.0000 |
| 19.96 to 20.91 | 0.1120 | 0.0852 | 0.0266 | 0.0002 | 0.0000 | 0.0000 |
| 20.91 to 21.86 | 0.1089 | 0.0826 | 0.0260 | 0.0003 | 0.0000 | 0.0000 |
| 21.86 to 22.81 | 0.1137 | 0.0864 | 0.0271 | 0.0002 | 0.0000 | 0.0000 |
| 22.81 to 23.76 | 0.0919 | 0.0705 | 0.0210 | 0.0002 | 0.0001 | 0.0000 |
| 23.76 to 24.71 | 0.0723 | 0.0557 | 0.0163 | 0.0003 | 0.0001 | 0.0000 |
| 24.71 to 25.66 | 0.0656 | 0.0495 | 0.0160 | 0.0001 | 0.0000 | 0.0000 |
| 25.66 to 26.61 | 0.0497 | 0.0347 | 0.0147 | 0.0002 | 0.0000 | 0.0000 |
| 26.61 to 27.56 | 0.0208 | 0.0140 | 0.0068 | 0.0000 | 0.0000 | 0.0000 |
| 27.56 to 28.51 | 0.0208 | 0.0144 | 0.0064 | 0.0000 | 0.0000 | 0.0000 |

### Heat capacity and entropy

With x = hν/kT, a mode adds k·x²eˣ/(eˣ − 1)² to the heat capacity, k[x/(eˣ − 1) − ln(1 − e⁻ˣ)] to the entropy, and hν/2 + kT ln(1 − e⁻ˣ) to the free energy. These are averaged over the mesh, and given per atom. The mean square frequency is 237.90 THz², which corresponds to a Debye temperature of (h/k)·√(5⟨ν²⟩/3) = 956 K.

| T (K) | Free energy (meV) | Energy (meV) | Entropy (k) | Cv (k) | Cv (J/(g K)) |
| --- | --- | --- | --- | --- | --- |
| 0 | 86.56 | 86.56 | 0.0000 | 0.0000 | 0.0000 |
| 30 | 86.52 | 86.64 | 0.0460 | 0.0858 | 0.0242 |
| 40 | 86.47 | 86.73 | 0.0766 | 0.1303 | 0.0367 |
| 50 | 86.39 | 86.87 | 0.1112 | 0.1827 | 0.0515 |
| 75 | 86.04 | 87.43 | 0.2153 | 0.3506 | 0.0989 |
| 100 | 85.44 | 88.41 | 0.3437 | 0.5557 | 0.1568 |
| 125 | 84.55 | 89.84 | 0.4913 | 0.7766 | 0.2191 |
| 150 | 83.32 | 91.75 | 0.6525 | 0.9976 | 0.2814 |
| 200 | 79.77 | 96.95 | 0.9965 | 1.4025 | 0.3956 |
| 250 | 74.72 | 103.73 | 1.3464 | 1.7329 | 0.4889 |
| 300 | 68.18 | 111.77 | 1.6860 | 1.9891 | 0.5611 |
| 350 | 60.22 | 120.78 | 2.0080 | 2.1843 | 0.6162 |
| 400 | 50.91 | 130.53 | 2.3098 | 2.3330 | 0.6581 |
| 450 | 40.34 | 140.84 | 2.5915 | 2.4473 | 0.6904 |
| 500 | 28.61 | 151.58 | 2.8542 | 2.5361 | 0.7154 |
| 600 | 1.92 | 174.02 | 3.3285 | 2.6620 | 0.7510 |
| 700 | −28.60 | 197.34 | 3.7455 | 2.7441 | 0.7741 |
| 800 | −62.50 | 221.24 | 4.1158 | 2.8001 | 0.7899 |
| 900 | −99.42 | 245.55 | 4.4480 | 2.8398 | 0.8011 |
| 1000 | −139.07 | 270.15 | 4.7488 | 2.8689 | 0.8093 |

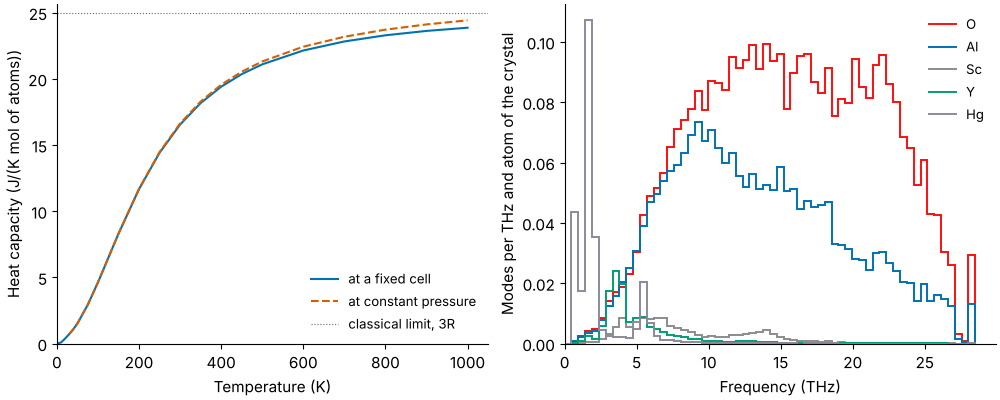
The lattice's heat capacity in F2 (left), and the density of the phonons from which it comes, divided among the elements by their shares of each mode's kinetic energy (right).

### Stiffness

The cell was strained by ±0.6% in each of the six Voigt directions, with shears as engineering strains, and its atoms were relaxed each time. x, y and z are the Cartesian axes in which the conventional cell's unit vectors are a = (1.000, 0.000, 0.000), b = (−0.128, 0.992, 0.000), c = (−0.114, −0.136, 0.984). Stresses are in GPa, and positive in tension.

| Strain | xx | yy | zz | yz | xz | xy | Energy (meV/atom) | Largest shift (Å) |
| --- | --- | --- | --- | --- | --- | --- | --- | --- |
| +xx | 1.953 | 0.708 | 0.444 | −0.014 | 0.036 | −0.005 | 0.388 | 0.009 |
| −xx | −2.019 | −0.733 | −0.463 | 0.014 | −0.032 | −0.001 | 0.396 | 0.010 |
| +yy | 0.710 | 2.120 | 0.445 | 0.048 | −0.055 | −0.007 | 0.415 | 0.031 |
| −yy | −0.732 | −2.180 | −0.456 | −0.046 | 0.060 | 0.002 | 0.423 | 0.034 |
| +zz | 0.440 | 0.441 | 1.527 | −0.029 | −0.087 | −0.013 | 0.305 | 0.035 |
| −zz | −0.467 | −0.461 | −1.582 | 0.031 | 0.087 | 0.014 | 0.306 | 0.036 |
| +yz | −0.015 | 0.049 | −0.032 | 0.300 | 0.020 | −0.010 | 0.064 | 0.014 |
| −yz | 0.014 | −0.045 | 0.027 | −0.299 | −0.019 | 0.012 | 0.064 | 0.014 |
| +xz | 0.033 | −0.058 | −0.091 | 0.021 | 0.276 | −0.008 | 0.054 | 0.011 |
| −xz | −0.035 | 0.056 | 0.082 | −0.019 | −0.281 | 0.008 | 0.060 | 0.011 |
| +xy | −0.009 | −0.010 | −0.015 | −0.011 | −0.007 | 0.675 | 0.137 | 0.007 |
| −xy | −0.004 | −0.001 | 0.011 | 0.012 | 0.008 | −0.670 | 0.136 | 0.007 |

Each column of the stiffness is the difference between two such stresses over 0.012. So C₁₁ = (1.953 − (−2.019))/0.012 = 331.0 GPa. Making the matrix symmetric and giving it the relaxed structure's symmetry changes no entry by more than 0.1 GPa.

| C (GPa) | xx | yy | zz | yz | xz | xy |
| --- | --- | --- | --- | --- | --- | --- |
| xx | 331.0 | 120.1 | 75.6 | −2.4 | 5.6 | −0.4 |
| yy | 120.1 | 358.3 | 75.1 | 7.8 | −9.6 | −0.8 |
| zz | 75.6 | 75.1 | 259.1 | −4.9 | −14.4 | −2.2 |
| yz | −2.4 | 7.8 | −4.9 | 50.0 | 3.3 | −1.8 |
| xz | 5.6 | −9.6 | −14.4 | 3.3 | 46.5 | −1.3 |
| xy | −0.4 | −0.8 | −2.2 | −1.8 | −1.3 | 112.1 |

Its least eigenvalue is 43.1 GPa, so it resists every strain. Its inverse is the compliance S, and one over the sum of S's upper left nine entries is the static bulk modulus under even pressure, 158.7 GPa.

### Grüneisen parameters

The force constants were calculated again in each of the twelve strained cells. A mode with eigenvector e and angular frequency ω then has γᵢ = −⟨e|∂D/∂εᵢ|e⟩/(2ω²) = −∂ln ω/∂εᵢ, where D is the dynamical matrix, and its volume parameter is the mean of γ along x, y and z. The optical modes at Γ are these. Modes within 0.005 THz share their mean. No separate long-range electric term is added to the phonons, so the splitting of longitudinal from transverse optical modes is missing at Γ and rough near it.

| Mode | THz | Mostly | γ xx | γ yy | γ zz | γ volume |
| --- | --- | --- | --- | --- | --- | --- |
| 4 | 0.97 | Hg 80% | 3.30 | 2.44 | 3.35 | 3.03 |
| 5 | 1.59 | Hg 93% | −0.08 | −1.11 | 2.53 | 0.44 |
| 6 | 1.87 | Hg 79% | 1.11 | 0.15 | 1.15 | 0.80 |
| 7 | 1.95 | Hg 80% | 1.92 | 1.46 | 2.79 | 2.05 |
| 8 | 2.51 | Hg 64% | 0.89 | 0.92 | 1.82 | 1.21 |
| 9 | 2.96 | Y 56% | 0.19 | 1.97 | 1.56 | 1.24 |
| 10 | 3.67 | Y 65% | 3.32 | 1.24 | 0.27 | 1.61 |
| 11 | 3.83 | Al 48% | 1.11 | 2.13 | 1.43 | 1.56 |
| 12 | 4.21 | Al 50% | 1.01 | 2.42 | 1.95 | 1.79 |
| 13 | 4.61 | O 43% | 1.06 | 1.02 | 1.86 | 1.31 |
| 14 | 5.09 | Hg 37% | 0.90 | 1.02 | 0.31 | 0.74 |
| 15 | 5.17 | O 38% | 0.41 | 0.46 | 0.63 | 0.50 |
| 16 | 5.33 | O 46% | 1.90 | 0.69 | 0.37 | 0.99 |
| 17 | 5.55 | Al 36% | 0.68 | 0.73 | 0.76 | 0.72 |
| 18 | 6.02 | O 53% | 0.24 | 1.21 | 0.40 | 0.62 |
| 19 | 6.12 | Al 42% | 0.42 | 1.09 | 0.90 | 0.80 |
| 20 | 6.48 | Al 42% | 1.34 | 1.14 | 0.85 | 1.11 |
| 21 | 6.73 | Al 39% | 0.53 | 0.91 | 0.55 | 0.66 |
| 22 | 6.91 | Al 50% | 1.01 | 0.89 | 1.03 | 0.98 |
| 23 | 7.12 | O 50% | 0.61 | 0.92 | 0.07 | 0.53 |
| 24 | 7.21 | O 51% | 0.66 | 1.56 | 1.16 | 1.13 |
| 25 | 7.39 | O 58% | 1.32 | 0.35 | 0.25 | 0.64 |
| 26 | 7.47 | Al 57% | 1.14 | 0.82 | 0.40 | 0.79 |
| 27 | 7.63 | O 55% | 0.85 | 0.90 | 0.77 | 0.84 |
| 28 | 7.76 | O 50% | 0.51 | 0.32 | 0.46 | 0.43 |
| 29 | 8.00 | O 52% | 0.85 | 1.31 | 0.77 | 0.98 |
| 30 | 8.16 | Al 50% | 1.18 | 1.75 | 0.66 | 1.20 |
| 31 | 8.31 | O 57% | 0.64 | 0.94 | 0.87 | 0.82 |
| 32 | 8.38 | Al 51% | 0.61 | 1.07 | 0.49 | 0.73 |
| 33 | 8.47 | O 49% | 0.63 | 0.38 | 0.77 | 0.59 |
| 34 | 8.59 | O 55% | 1.02 | 1.09 | 1.10 | 1.07 |
| 35 | 8.60 | Al 50% | 1.02 | 0.55 | 1.01 | 0.86 |
| 36 | 8.74 | Al 57% | 0.72 | 1.18 | 0.54 | 0.81 |
| 37 | 8.88 | O 57% | 0.79 | 0.94 | 0.63 | 0.79 |
| 38 | 9.07 | O 56% | 0.54 | 0.83 | 0.57 | 0.65 |
| 39 | 9.22 | Al 50% | 0.98 | 1.19 | 0.75 | 0.97 |
| 40 | 9.46 | O 60% | 1.33 | 0.54 | 0.27 | 0.72 |
| 41 | 9.63 | O 53% | 0.76 | 1.51 | 1.20 | 1.16 |
| 42 | 9.66 | O 49% | 0.61 | 1.20 | 0.57 | 0.79 |
| 43 | 9.73 | Al 53% | 1.11 | 0.60 | 0.54 | 0.75 |
| 44 | 9.90 | O 61% | 1.19 | 0.98 | 1.09 | 1.09 |
| 45 | 9.99 | O 52% | 0.64 | 1.02 | 0.81 | 0.82 |
| 46 | 10.10 | O 57% | 0.82 | 0.91 | 1.04 | 0.93 |
| 47 | 10.32 | O 60% | 0.88 | 0.76 | 0.45 | 0.70 |
| 48 | 10.37 | O 57% | 1.03 | 1.21 | 0.64 | 0.96 |
| 49 | 10.41 | O 55% | 0.76 | 0.85 | 0.66 | 0.75 |
| 50 | 10.69 | O 61% | 1.00 | 0.52 | 0.48 | 0.67 |
| 51 | 10.81 | O 53% | 0.95 | 1.04 | 0.59 | 0.86 |
| 52 | 10.91 | O 63% | 1.73 | 0.85 | 0.80 | 1.13 |
| 53 | 11.08 | Al 53% | 0.72 | 1.56 | 0.83 | 1.04 |
| 54 | 11.28 | O 62% | 1.00 | 1.07 | 0.52 | 0.86 |
| 55 | 11.39 | O 56% | 0.82 | 1.16 | 0.20 | 0.73 |
| 56 | 11.57 | O 53% | 1.09 | 1.03 | 1.11 | 1.08 |
| 57 | 11.64 | O 57% | 0.94 | 1.34 | 0.90 | 1.06 |
| 58 | 11.70 | O 63% | 0.70 | 1.32 | 0.54 | 0.85 |
| 59 | 11.95 | O 52% | 1.41 | 0.93 | 0.72 | 1.02 |
| 60 | 12.04 | O 60% | 0.98 | 1.15 | 0.53 | 0.89 |
| 61 | 12.21 | O 52% | 0.61 | 1.42 | 0.68 | 0.90 |
| 62 | 12.36 | O 54% | 1.36 | 1.15 | 0.87 | 1.13 |
| 63 | 12.48 | O 66% | 1.71 | 0.90 | 0.39 | 1.00 |
| 64 | 12.58 | O 56% | 1.49 | 1.09 | 0.67 | 1.08 |
| 65 | 12.63 | O 59% | 1.17 | 1.28 | 0.92 | 1.12 |
| 66 | 12.82 | O 66% | 0.85 | 1.36 | 0.94 | 1.05 |
| 67 | 13.03 | O 58% | 0.99 | 1.65 | 0.82 | 1.15 |
| 68 | 13.13 | O 62% | 1.03 | 1.14 | 0.69 | 0.95 |
| 69 | 13.16 | O 66% | 1.04 | 1.28 | 0.80 | 1.04 |
| 70 | 13.52 | O 60% | 1.03 | 1.05 | 0.87 | 0.98 |
| 71 | 13.61 | O 70% | 1.01 | 1.15 | 0.67 | 0.94 |
| 72 | 13.68 | O 58% | 1.54 | 1.31 | 0.85 | 1.23 |
| 73 | 13.72 | O 59% | 1.43 | 1.00 | 0.81 | 1.08 |
| 74 | 13.76 | O 68% | 1.72 | 1.46 | 0.98 | 1.39 |
| 75 | 13.99 | O 66% | 1.28 | 1.32 | 0.47 | 1.02 |
| 76 | 14.13 | O 73% | 1.11 | 1.50 | 0.92 | 1.18 |
| 77 | 14.22 | O 68% | 1.16 | 1.49 | 0.91 | 1.19 |
| 78 | 14.31 | O 52% | 1.32 | 1.22 | 0.80 | 1.12 |
| 79 | 14.50 | O 53% | 1.12 | 1.45 | 0.70 | 1.09 |
| 80 | 14.68 | O 54% | 1.01 | 1.49 | 0.99 | 1.16 |
| 81 | 14.75 | O 58% | 1.42 | 1.44 | 0.84 | 1.23 |
| 82 | 14.88 | O 60% | 1.45 | 1.28 | 0.90 | 1.21 |
| 83 | 15.06 | O 66% | 1.21 | 1.49 | 0.60 | 1.10 |
| 84 | 15.15 | O 52% | 1.38 | 1.13 | 0.93 | 1.15 |
| 85 | 15.24 | O 58% | 1.06 | 1.17 | 0.76 | 1.00 |
| 86 | 15.45 | O 60% | 1.06 | 1.33 | 0.89 | 1.09 |
| 87 | 15.65 | O 59% | 1.44 | 1.49 | 1.04 | 1.32 |
| 88 | 15.90 | O 57% | 1.08 | 1.30 | 0.79 | 1.06 |
| 89 | 16.00 | O 66% | 1.28 | 1.29 | 0.69 | 1.09 |
| 90 | 16.13 | O 73% | 1.25 | 1.26 | 0.71 | 1.07 |
| 91 | 16.21 | O 67% | 1.40 | 1.60 | 0.92 | 1.31 |
| 92 | 16.31 | O 59% | 0.94 | 1.45 | 0.82 | 1.07 |
| 93 | 16.38 | O 76% | 1.06 | 1.48 | 0.60 | 1.05 |
| 94 | 16.62 | O 67% | 1.57 | 1.37 | 0.83 | 1.26 |
| 95 | 16.76 | O 70% | 0.92 | 1.26 | 0.47 | 0.88 |
| 96 | 16.84 | O 75% | 1.27 | 1.30 | 0.74 | 1.10 |
| 97 | 17.24 | O 69% | 1.23 | 1.40 | 0.60 | 1.08 |
| 98 | 17.28 | O 64% | 1.11 | 1.29 | 0.60 | 1.00 |
| 99 | 17.35 | O 58% | 1.37 | 1.48 | 0.76 | 1.20 |
| 100 | 17.51 | O 70% | 1.21 | 1.19 | 0.81 | 1.07 |
| 101 | 17.64 | O 72% | 1.25 | 1.67 | 0.68 | 1.20 |
| 102 | 17.92 | O 68% | 1.45 | 1.42 | 0.89 | 1.25 |
| 103 | 18.04 | O 68% | 1.12 | 1.03 | 0.57 | 0.91 |
| 104 | 18.20 | O 69% | 0.98 | 1.01 | 0.68 | 0.89 |
| 105 | 18.35 | O 69% | 1.25 | 1.45 | 0.66 | 1.12 |
| 106 | 18.52 | O 60% | 1.07 | 1.30 | 0.64 | 1.00 |
| 107 | 18.56 | O 75% | 1.22 | 1.21 | 0.68 | 1.04 |
| 108 | 18.80 | O 75% | 1.45 | 1.10 | 0.83 | 1.13 |
| 109 | 19.15 | O 74% | 1.61 | 1.25 | 0.89 | 1.25 |
| 110 | 19.21 | O 72% | 1.24 | 0.98 | 0.73 | 0.98 |
| 111 | 19.57 | O 65% | 1.25 | 1.26 | 0.90 | 1.14 |
| 112 | 19.78 | O 70% | 1.29 | 1.08 | 0.72 | 1.03 |
| 113 | 19.98 | O 72% | 1.38 | 1.00 | 0.72 | 1.03 |
| 114 | 20.09 | O 80% | 1.14 | 1.28 | 0.72 | 1.04 |
| 115 | 20.19 | O 75% | 1.05 | 1.22 | 0.44 | 0.90 |
| 116 | 20.32 | O 78% | 1.02 | 1.45 | 0.71 | 1.06 |
| 117 | 20.56 | O 68% | 1.30 | 1.17 | 0.56 | 1.01 |
| 118 | 20.83 | O 75% | 1.17 | 1.20 | 0.91 | 1.09 |
| 119 | 21.12 | O 76% | 0.94 | 1.36 | 0.54 | 0.94 |
| 120 | 21.23 | O 77% | 1.13 | 1.10 | 1.16 | 1.13 |
| 121 | 21.31 | O 79% | 0.97 | 1.01 | 0.64 | 0.87 |
| 122 | 21.56 | O 73% | 1.39 | 1.16 | 1.06 | 1.20 |
| 123 | 21.71 | O 61% | 0.84 | 1.44 | 0.63 | 0.97 |
| 124 | 21.92 | O 77% | 1.13 | 1.30 | 1.12 | 1.18 |
| 125 | 22.04 | O 73% | 1.19 | 1.24 | 0.92 | 1.12 |
| 126 | 22.17 | O 78% | 1.20 | 1.09 | 1.05 | 1.11 |
| 127 | 22.26 | O 80% | 1.32 | 0.98 | 0.82 | 1.04 |
| 128 | 22.42 | O 77% | 1.21 | 0.99 | 1.59 | 1.26 |
| 129 | 22.71 | O 80% | 1.37 | 0.81 | 0.68 | 0.95 |
| 130 | 22.81 | O 68% | 1.07 | 1.20 | 0.98 | 1.08 |
| 131 | 23.07 | O 81% | 1.29 | 0.72 | 0.87 | 0.96 |
| 132 | 23.33 | O 71% | 0.89 | 1.28 | 0.68 | 0.95 |
| 133 | 23.43 | O 82% | 1.16 | 0.98 | 0.68 | 0.94 |
| 134 | 23.73 | O 79% | 1.12 | 1.23 | 0.85 | 1.06 |
| 135 | 23.98 | O 67% | 0.97 | 1.02 | 0.66 | 0.88 |
| 136 | 24.11 | O 76% | 1.52 | 0.87 | 0.81 | 1.07 |
| 137 | 24.39 | O 80% | 0.93 | 1.19 | 0.62 | 0.91 |
| 138 | 24.95 | O 78% | 0.97 | 1.10 | 0.82 | 0.96 |
| 139 | 25.20 | O 75% | 1.07 | 1.07 | 0.81 | 0.99 |
| 140 | 25.47 | O 79% | 0.95 | 1.09 | 0.89 | 0.98 |
| 141 | 25.76 | O 75% | 1.12 | 0.96 | 0.96 | 1.02 |
| 142 | 26.01 | O 73% | 0.90 | 1.32 | 0.66 | 0.96 |
| 143 | 26.50 | O 67% | 1.13 | 1.13 | 0.98 | 1.08 |
| 144 | 28.04 | O 71% | 1.21 | 1.15 | 0.78 | 1.05 |

Over the whole mesh, with the branches numbered by frequency at each wave vector:

| Branch | Range (THz) | Mean γ | Its standard deviation | Heat capacity at 300 K (k) | Mostly |
| --- | --- | --- | --- | --- | --- |
| 1 | 0.55 to 0.86 | 1.77 | 1.26 | 0.999 | Hg 97% |
| 2 | 0.62 to 1.52 | 0.78 | 0.20 | 0.996 | Hg 87% |
| 3 | 0.83 to 1.68 | 0.85 | 0.40 | 0.995 | Hg 89% |
| 4 | 1.19 to 1.80 | 1.02 | 0.35 | 0.994 | Hg 89% |
| 5 | 1.60 to 2.05 | 1.13 | 0.32 | 0.992 | Hg 88% |
| 6 | 1.89 to 3.41 | 1.41 | 0.32 | 0.984 | O 27% |
| 7 | 2.00 to 3.64 | 1.33 | 0.37 | 0.980 | Y 31% |
| 8 | 2.53 to 3.94 | 1.43 | 0.27 | 0.975 | Y 30% |
| 9 | 2.97 to 4.30 | 1.48 | 0.33 | 0.970 | Y 36% |
| 10 | 3.42 to 4.50 | 1.34 | 0.31 | 0.966 | Al 32% |
| 11 | 3.86 to 4.91 | 1.13 | 0.34 | 0.960 | Al 37% |
| 12 | 4.15 to 5.12 | 0.95 | 0.31 | 0.954 | Al 43% |
| 13 | 4.63 to 5.32 | 0.95 | 0.22 | 0.949 | Al 38% |
| 14 | 4.94 to 5.48 | 0.88 | 0.19 | 0.944 | O 36% |
| 15 | 5.16 to 5.61 | 0.75 | 0.20 | 0.940 | O 35% |
| 16 | 5.38 to 5.76 | 0.73 | 0.15 | 0.936 | O 36% |
| 17 | 5.55 to 5.95 | 0.76 | 0.20 | 0.932 | O 40% |
| 18 | 5.82 to 6.19 | 0.83 | 0.19 | 0.927 | O 42% |
| 19 | 5.99 to 6.33 | 0.93 | 0.21 | 0.924 | O 43% |
| 20 | 6.11 to 6.47 | 0.94 | 0.21 | 0.919 | O 43% |
| 21 | 6.25 to 6.75 | 0.90 | 0.23 | 0.915 | O 45% |
| 22 | 6.48 to 6.94 | 0.84 | 0.22 | 0.911 | O 45% |
| 23 | 6.58 to 7.13 | 0.74 | 0.21 | 0.906 | O 46% |
| 24 | 6.77 to 7.31 | 0.77 | 0.17 | 0.902 | O 46% |
| 25 | 6.89 to 7.46 | 0.67 | 0.18 | 0.898 | O 47% |
| 26 | 7.06 to 7.54 | 0.68 | 0.18 | 0.894 | O 49% |
| 27 | 7.23 to 7.69 | 0.75 | 0.18 | 0.889 | O 51% |
| 28 | 7.46 to 7.84 | 0.70 | 0.17 | 0.884 | O 51% |
| 29 | 7.60 to 8.00 | 0.72 | 0.14 | 0.880 | O 51% |
| 30 | 7.75 to 8.15 | 0.75 | 0.16 | 0.876 | O 52% |
| 31 | 7.87 to 8.29 | 0.81 | 0.13 | 0.872 | O 50% |
| 32 | 8.04 to 8.44 | 0.81 | 0.14 | 0.868 | O 51% |
| 33 | 8.24 to 8.56 | 0.77 | 0.14 | 0.863 | O 51% |
| 34 | 8.33 to 8.71 | 0.79 | 0.15 | 0.859 | O 52% |
| 35 | 8.48 to 8.85 | 0.83 | 0.15 | 0.855 | O 51% |
| 36 | 8.61 to 8.98 | 0.86 | 0.12 | 0.850 | O 50% |
| 37 | 8.80 to 9.06 | 0.84 | 0.11 | 0.846 | O 52% |
| 38 | 8.92 to 9.19 | 0.85 | 0.13 | 0.842 | O 51% |
| 39 | 9.01 to 9.35 | 0.83 | 0.12 | 0.838 | O 52% |
| 40 | 9.12 to 9.45 | 0.82 | 0.11 | 0.834 | O 53% |
| 41 | 9.22 to 9.59 | 0.84 | 0.12 | 0.830 | O 52% |
| 42 | 9.43 to 9.79 | 0.86 | 0.12 | 0.825 | O 51% |
| 43 | 9.56 to 9.91 | 0.88 | 0.11 | 0.820 | O 51% |
| 44 | 9.75 to 10.07 | 0.88 | 0.12 | 0.816 | O 53% |
| 45 | 9.87 to 10.17 | 0.86 | 0.11 | 0.811 | O 54% |
| 46 | 9.96 to 10.29 | 0.85 | 0.09 | 0.807 | O 54% |
| 47 | 10.15 to 10.45 | 0.89 | 0.10 | 0.803 | O 54% |
| 48 | 10.23 to 10.52 | 0.92 | 0.11 | 0.799 | O 54% |
| 49 | 10.36 to 10.65 | 0.94 | 0.14 | 0.794 | O 56% |
| 50 | 10.50 to 10.76 | 0.90 | 0.12 | 0.790 | O 55% |
| 51 | 10.64 to 10.92 | 0.89 | 0.11 | 0.785 | O 56% |
| 52 | 10.78 to 11.10 | 0.90 | 0.11 | 0.780 | O 56% |
| 53 | 10.96 to 11.19 | 0.93 | 0.10 | 0.775 | O 57% |
| 54 | 11.11 to 11.34 | 0.91 | 0.08 | 0.770 | O 57% |
| 55 | 11.23 to 11.48 | 0.93 | 0.11 | 0.765 | O 58% |
| 56 | 11.34 to 11.65 | 0.95 | 0.11 | 0.761 | O 58% |
| 57 | 11.50 to 11.78 | 0.96 | 0.10 | 0.756 | O 59% |
| 58 | 11.62 to 11.90 | 0.98 | 0.09 | 0.751 | O 60% |
| 59 | 11.71 to 12.00 | 0.97 | 0.10 | 0.747 | O 58% |
| 60 | 11.86 to 12.14 | 0.98 | 0.09 | 0.742 | O 60% |
| 61 | 11.96 to 12.33 | 0.98 | 0.09 | 0.737 | O 61% |
| 62 | 12.15 to 12.48 | 1.00 | 0.09 | 0.732 | O 62% |
| 63 | 12.23 to 12.69 | 1.01 | 0.09 | 0.727 | O 62% |
| 64 | 12.41 to 12.77 | 1.01 | 0.09 | 0.722 | O 64% |
| 65 | 12.53 to 12.86 | 1.07 | 0.08 | 0.717 | O 63% |
| 66 | 12.68 to 12.99 | 1.06 | 0.10 | 0.712 | O 62% |
| 67 | 12.79 to 13.10 | 1.05 | 0.08 | 0.707 | O 61% |
| 68 | 12.90 to 13.28 | 1.05 | 0.08 | 0.702 | O 61% |
| 69 | 13.05 to 13.43 | 1.08 | 0.10 | 0.698 | O 63% |
| 70 | 13.20 to 13.55 | 1.09 | 0.09 | 0.693 | O 62% |
| 71 | 13.39 to 13.67 | 1.10 | 0.08 | 0.687 | O 61% |
| 72 | 13.51 to 13.82 | 1.10 | 0.10 | 0.682 | O 63% |
| 73 | 13.63 to 13.90 | 1.13 | 0.08 | 0.677 | O 63% |
| 74 | 13.78 to 14.05 | 1.14 | 0.08 | 0.672 | O 65% |
| 75 | 13.91 to 14.19 | 1.19 | 0.09 | 0.667 | O 64% |
| 76 | 14.03 to 14.31 | 1.21 | 0.09 | 0.662 | O 62% |
| 77 | 14.18 to 14.45 | 1.17 | 0.09 | 0.657 | O 63% |
| 78 | 14.30 to 14.61 | 1.13 | 0.08 | 0.652 | O 63% |
| 79 | 14.46 to 14.70 | 1.17 | 0.08 | 0.647 | O 63% |
| 80 | 14.60 to 14.89 | 1.19 | 0.08 | 0.641 | O 63% |
| 81 | 14.77 to 14.98 | 1.17 | 0.08 | 0.636 | O 61% |
| 82 | 14.90 to 15.11 | 1.19 | 0.07 | 0.631 | O 61% |
| 83 | 15.03 to 15.25 | 1.17 | 0.07 | 0.627 | O 61% |
| 84 | 15.13 to 15.47 | 1.16 | 0.08 | 0.621 | O 59% |
| 85 | 15.24 to 15.62 | 1.12 | 0.07 | 0.616 | O 60% |
| 86 | 15.39 to 15.76 | 1.12 | 0.07 | 0.610 | O 60% |
| 87 | 15.64 to 15.93 | 1.12 | 0.05 | 0.604 | O 61% |
| 88 | 15.84 to 16.06 | 1.12 | 0.04 | 0.598 | O 63% |
| 89 | 15.93 to 16.23 | 1.09 | 0.05 | 0.592 | O 64% |
| 90 | 16.06 to 16.40 | 1.07 | 0.07 | 0.587 | O 67% |
| 91 | 16.18 to 16.51 | 1.05 | 0.09 | 0.582 | O 68% |
| 92 | 16.30 to 16.64 | 1.07 | 0.07 | 0.577 | O 67% |
| 93 | 16.43 to 16.76 | 1.12 | 0.08 | 0.572 | O 67% |
| 94 | 16.57 to 16.92 | 1.10 | 0.07 | 0.567 | O 65% |
| 95 | 16.75 to 17.05 | 1.09 | 0.07 | 0.562 | O 67% |
| 96 | 16.86 to 17.22 | 1.15 | 0.09 | 0.556 | O 67% |
| 97 | 17.07 to 17.44 | 1.10 | 0.08 | 0.550 | O 66% |
| 98 | 17.25 to 17.55 | 1.10 | 0.08 | 0.544 | O 65% |
| 99 | 17.35 to 17.70 | 1.07 | 0.08 | 0.540 | O 63% |
| 100 | 17.53 to 17.87 | 1.03 | 0.07 | 0.534 | O 63% |
| 101 | 17.67 to 18.09 | 1.03 | 0.08 | 0.528 | O 64% |
| 102 | 17.89 to 18.22 | 0.99 | 0.07 | 0.522 | O 67% |
| 103 | 17.95 to 18.34 | 1.02 | 0.06 | 0.517 | O 64% |
| 104 | 18.13 to 18.46 | 1.05 | 0.07 | 0.512 | O 65% |
| 105 | 18.29 to 18.63 | 1.06 | 0.07 | 0.506 | O 67% |
| 106 | 18.45 to 18.83 | 1.08 | 0.07 | 0.501 | O 69% |
| 107 | 18.72 to 18.99 | 1.06 | 0.08 | 0.493 | O 71% |
| 108 | 18.89 to 19.18 | 1.05 | 0.08 | 0.487 | O 71% |
| 109 | 19.05 to 19.41 | 1.06 | 0.07 | 0.480 | O 71% |
| 110 | 19.20 to 19.57 | 1.08 | 0.06 | 0.474 | O 71% |
| 111 | 19.31 to 19.76 | 1.03 | 0.07 | 0.468 | O 68% |
| 112 | 19.66 to 19.95 | 1.01 | 0.05 | 0.460 | O 73% |
| 113 | 19.80 to 20.10 | 1.02 | 0.05 | 0.456 | O 76% |
| 114 | 19.97 to 20.29 | 1.01 | 0.05 | 0.449 | O 79% |
| 115 | 20.16 to 20.44 | 1.01 | 0.05 | 0.444 | O 76% |
| 116 | 20.28 to 20.63 | 1.03 | 0.04 | 0.439 | O 76% |
| 117 | 20.51 to 20.76 | 1.02 | 0.05 | 0.433 | O 75% |
| 118 | 20.64 to 21.01 | 1.03 | 0.05 | 0.427 | O 75% |
| 119 | 20.85 to 21.22 | 1.03 | 0.05 | 0.419 | O 76% |
| 120 | 21.01 to 21.42 | 1.02 | 0.07 | 0.413 | O 78% |
| 121 | 21.19 to 21.60 | 1.03 | 0.06 | 0.408 | O 76% |
| 122 | 21.36 to 21.78 | 1.08 | 0.06 | 0.403 | O 75% |
| 123 | 21.58 to 21.90 | 1.12 | 0.06 | 0.398 | O 74% |
| 124 | 21.74 to 22.07 | 1.13 | 0.07 | 0.392 | O 76% |
| 125 | 21.94 to 22.24 | 1.17 | 0.06 | 0.387 | O 77% |
| 126 | 22.15 to 22.34 | 1.12 | 0.08 | 0.382 | O 75% |
| 127 | 22.29 to 22.59 | 1.12 | 0.10 | 0.377 | O 76% |
| 128 | 22.43 to 22.79 | 1.11 | 0.07 | 0.371 | O 75% |
| 129 | 22.63 to 22.99 | 1.03 | 0.07 | 0.366 | O 77% |
| 130 | 22.81 to 23.17 | 0.99 | 0.03 | 0.359 | O 77% |
| 131 | 23.08 to 23.38 | 0.99 | 0.04 | 0.353 | O 78% |
| 132 | 23.17 to 23.62 | 0.98 | 0.05 | 0.348 | O 78% |
| 133 | 23.43 to 23.82 | 0.95 | 0.03 | 0.342 | O 75% |
| 134 | 23.70 to 24.01 | 0.96 | 0.04 | 0.335 | O 75% |
| 135 | 23.87 to 24.31 | 0.98 | 0.03 | 0.328 | O 77% |
| 136 | 24.13 to 24.62 | 0.94 | 0.03 | 0.319 | O 79% |
| 137 | 24.39 to 25.00 | 0.95 | 0.04 | 0.311 | O 77% |
| 138 | 24.72 to 25.23 | 0.94 | 0.04 | 0.304 | O 75% |
| 139 | 25.05 to 25.54 | 0.97 | 0.04 | 0.298 | O 75% |
| 140 | 25.41 to 25.82 | 0.99 | 0.03 | 0.288 | O 74% |
| 141 | 25.75 to 26.19 | 0.97 | 0.03 | 0.279 | O 71% |
| 142 | 25.97 to 26.69 | 0.94 | 0.04 | 0.270 | O 67% |
| 143 | 26.52 to 27.39 | 1.01 | 0.05 | 0.257 | O 67% |
| 144 | 28.02 to 28.50 | 1.02 | 0.02 | 0.229 | O 69% |

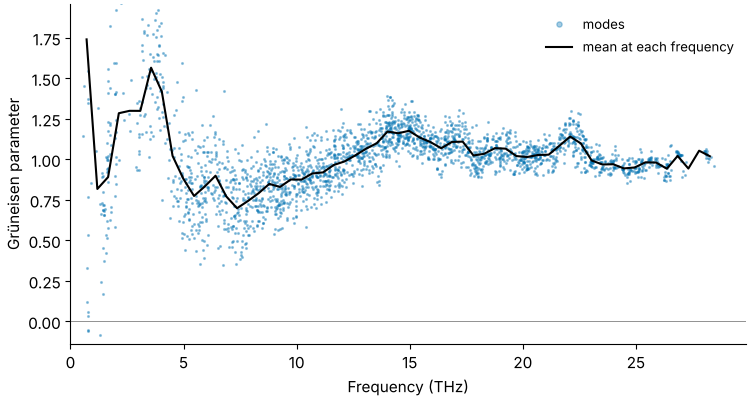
The volume Grüneisen parameters of 2,500 modes of F2 picked at random from the mesh, of which 17 lie outside the plot. A positive one softens as the crystal swells. Modes with a negative one hold 0.1% of the heat capacity at 300 K.

### Expansion to first order

Warming at a fixed cell builds up a thermal pressure, positive in compression, whose slope with temperature is Σ c·γᵢ/V over the modes, where c is a mode's heat capacity. Letting the cell yield turns that into α = S·Σ c·γ/V. At 300 K, Cv = 1.9891 k per atom and V = 10.403 Å³ per atom, so Cv/V = 2.6399 MPa/K.

| Direction | γ, weighted by heat capacity | Thermal pressure's slope (MPa/K) | α (10⁻⁶/K) |
| --- | --- | --- | --- |
| xx | 1.079 | 2.847 | 5.70 |
| yy | 1.087 | 2.869 | 4.95 |
| zz | 0.817 | 2.157 | 5.08 |
| yz | 0.000 | 0.000 | 0.25 |
| xz | −0.088 | −0.232 | −3.06 |
| xy | 0.056 | 0.148 | 1.44 |

The first three add up to a volume coefficient of 15.7×10⁻⁶/K, and the shears are engineering strains. The tensor's principal values are 3.6, 5.1, 7.1×10⁻⁶/K. Zero-point motion alone swells the static cell by 0.81% in volume. The heat capacity at constant pressure adds T·V·α·C·α, which is 0.0096 k per atom at 300 K.

| T (K) | γ = αBV/Cv | α along a (10⁻⁶/K) | along b | along c | α volume | Volume over the static one (%) | Cp (J/(K mol of atoms)) |
| --- | --- | --- | --- | --- | --- | --- | --- |
| 30 | 1.117 | 0.63 | −0.37 | 0.68 | 0.80 | 0.810 | 0.714 |
| 40 | 1.119 | 0.76 | −0.32 | 0.92 | 1.22 | 0.811 | 1.083 |
| 50 | 1.092 | 0.89 | −0.22 | 1.13 | 1.67 | 0.812 | 1.519 |
| 75 | 1.007 | 1.26 | 0.18 | 1.64 | 2.95 | 0.818 | 2.916 |
| 100 | 0.960 | 1.73 | 0.70 | 2.16 | 4.46 | 0.827 | 4.623 |
| 125 | 0.942 | 2.29 | 1.30 | 2.68 | 6.12 | 0.841 | 6.462 |
| 150 | 0.937 | 2.87 | 1.91 | 3.19 | 7.82 | 0.858 | 8.305 |
| 200 | 0.939 | 4.00 | 3.07 | 4.09 | 11.01 | 0.905 | 11.687 |
| 250 | 0.942 | 4.95 | 4.03 | 4.83 | 13.66 | 0.967 | 14.459 |
| 300 | 0.945 | 5.70 | 4.78 | 5.41 | 15.72 | 1.041 | 16.618 |
| 350 | 0.947 | 6.28 | 5.34 | 5.85 | 17.30 | 1.124 | 18.273 |
| 400 | 0.949 | 6.72 | 5.77 | 6.19 | 18.51 | 1.213 | 19.544 |
| 450 | 0.950 | 7.06 | 6.10 | 6.45 | 19.44 | 1.308 | 20.530 |
| 500 | 0.950 | 7.32 | 6.36 | 6.66 | 20.16 | 1.407 | 21.304 |
| 600 | 0.951 | 7.70 | 6.72 | 6.95 | 21.18 | 1.615 | 22.420 |
| 700 | 0.952 | 7.94 | 6.96 | 7.14 | 21.85 | 1.830 | 23.172 |
| 800 | 0.952 | 8.11 | 7.12 | 7.27 | 22.31 | 2.051 | 23.706 |
| 900 | 0.953 | 8.23 | 7.24 | 7.36 | 22.63 | 2.276 | 24.103 |
| 1000 | 0.953 | 8.31 | 7.32 | 7.43 | 22.87 | 2.503 | 24.411 |

Under 30 K the mesh is too coarse for the few modes that count.

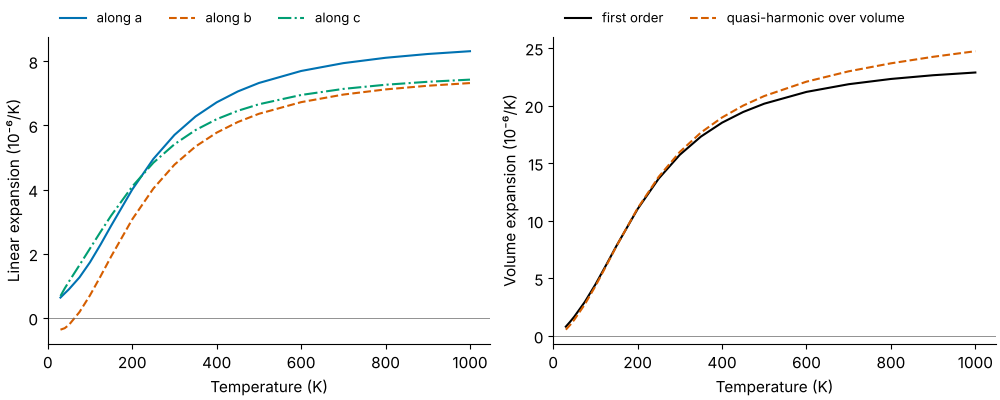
The coefficients of thermal expansion of F2, along the conventional cell's axes to first order (left) and of its volume (right). The quasi-harmonic curve ends where its least free energy leaves the volumes in the fit, or at 1,000 K.

### The quasi-harmonic approximation over volume

At each of these volumes the cell's shape and the atoms were relaxed in the static potential, and the phonons were calculated again. Energies are in meV per atom, the static one being measured from the static minimum.

| Change (%) | Volume (Å³/atom) | Static energy | Static pressure (GPa) | Lowest mode (THz) | Mean (THz) | Phonons' free energy at 0 K | 300 K | 600 K | 900 K | In the fit |
| --- | --- | --- | --- | --- | --- | --- | --- | --- | --- | --- |
| −3.5 | 10.039 | 6.73 | 6.109 | 0.56 | 14.441 | 89.58 | 71.98 | 7.73 | −91.27 | yes |
| −2.0 | 10.195 | 2.14 | 3.353 | 0.56 | 14.228 | 88.26 | 70.33 | 5.22 | −94.78 | yes |
| −1.0 | 10.299 | 0.52 | 1.630 | 0.56 | 14.090 | 87.41 | 69.28 | 3.62 | −97.03 | yes |
| 0.0 | 10.403 | 0.00 | 0.000 | 0.56 | 13.954 | 86.56 | 68.19 | 1.92 | −99.42 | yes |
| 1.0 | 10.507 | 0.51 | −1.544 | 0.55 | 13.821 | 85.74 | 67.14 | 0.30 | −101.71 | yes |
| 2.0 | 10.611 | 1.99 | −3.004 | 0.55 | 13.692 | 84.94 | 66.11 | −1.31 | −103.97 | yes |
| 3.5 | 10.767 | 5.91 | −5.021 | 0.55 | 13.506 | 83.78 | 64.59 | −3.69 | −107.35 | yes |
| 5.0 | 10.923 | 0.72 | −3.121 | 0.46 | 13.703 | 85.01 | 65.78 | −2.09 | −105.18 | no |
| 7.0 | 11.131 | 6.21 | −5.282 | 0.44 | 13.493 | 83.70 | 64.03 | −4.87 | −109.13 | no |
| 9.5 | 11.391 | 16.74 | −7.631 | 0.42 | 13.249 | 82.19 | 61.96 | −8.19 | −113.86 | no |

Modes that are imaginary or under 0.1 THz are left out of the sums, and take their entropy with them. So the fit uses the longest run of volumes round the static one in which a real lowest mode keeps a third of its frequency, the share that is left out changes by under 0.05%, the cell relaxed, and the results lie on smooth curves.

The static energy is fitted by a third-order Birch–Murnaghan curve, which gives the calculated pressures within 0.02 GPa, and the phonons' free energy by a parabola, which misses it at 300 K by at most 0.021 meV per atom. Their sum F is least at the equilibrium volume. There B = V·∂²F/∂V², α = (∂s/∂V)/B with s the entropy, and Cp = Cv + T·V·B·α².

| T (K) | Volume (Å³/atom) | B (GPa) | α volume (10⁻⁶/K) | The same to first order | Cp (J/(K mol of atoms)) |
| --- | --- | --- | --- | --- | --- |
| 0 | 10.4872 | 155.8 | 0.0 | 0.0 | 0.000 |
| 50 | 10.4874 | 155.7 | 1.4 | 1.7 | 1.537 |
| 75 | 10.4879 | 155.7 | 2.7 | 3.0 | 2.949 |
| 100 | 10.4889 | 155.5 | 4.3 | 4.5 | 4.674 |
| 125 | 10.4903 | 155.4 | 6.0 | 6.1 | 6.532 |
| 150 | 10.4921 | 155.2 | 7.8 | 7.8 | 8.389 |
| 200 | 10.4971 | 154.6 | 11.1 | 11.0 | 11.789 |
| 250 | 10.5036 | 154.0 | 13.8 | 13.7 | 14.566 |
| 300 | 10.5114 | 153.4 | 16.0 | 15.7 | 16.723 |
| 350 | 10.5204 | 152.7 | 17.7 | 17.3 | 18.373 |
| 400 | 10.5300 | 152.0 | 19.0 | 18.5 | 19.636 |
| 450 | 10.5402 | 151.2 | 20.0 | 19.4 | 20.614 |
| 500 | 10.5509 | 150.5 | 20.8 | 20.2 | 21.382 |
| 600 | 10.5737 | 149.0 | 22.1 | 21.2 | 22.487 |
| 700 | 10.5975 | 147.5 | 23.0 | 21.9 | 23.231 |
| 800 | 10.6223 | 146.0 | 23.7 | 22.3 | 23.761 |
| 900 | 10.6478 | 144.4 | 24.2 | 22.6 | 24.156 |
| 1000 | 10.6738 | 142.9 | 24.7 | 22.9 | 24.465 |

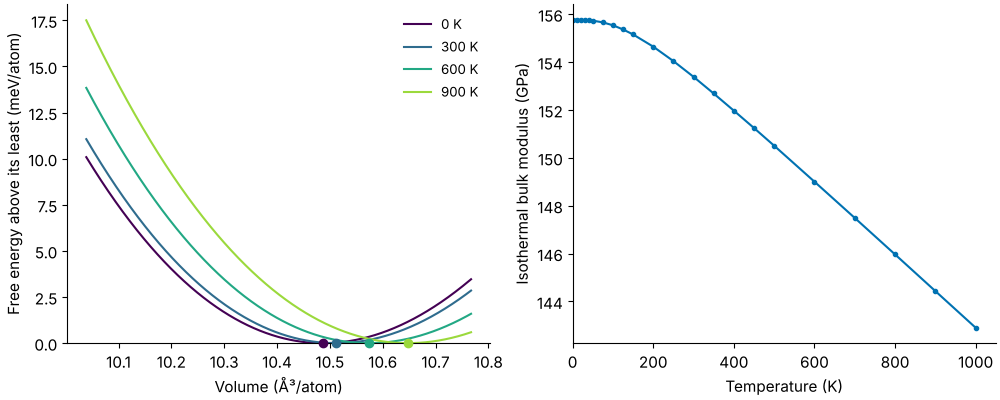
The fitted quasi-harmonic free energy of F2 against volume, each curve measured from its own lowest value, with a dot on each minimum that lies inside the range (left). The bulk modulus is the curvature at the minimum (right).

### Error bars

The first-order calculation was repeated with a supercell of 1776 atoms, a mesh of 6×6×4 and strains of ±1.0%. Its lowest mode is 0.67 THz. At 300 K the two runs give the following.

| Run | α along a (10⁻⁶/K) | along b | along c | α volume | γ = αBV/Cv | Static B (GPa) | Cp (J/(K mol of atoms)) | Entropy (J/(K mol of atoms)) |
| --- | --- | --- | --- | --- | --- | --- | --- | --- |
| Main | 5.70 | 4.78 | 5.41 | 15.72 | 0.95 | 158.66 | 16.62 | 14.02 |
| Repeated | 5.20 | 4.84 | 5.58 | 15.62 | 0.94 | 158.73 | 16.62 | 14.02 |

The fit over volume was repeated without an outer volume.

| Fit | B (GPa) | α volume (10⁻⁶/K) |
| --- | --- | --- |
| All volumes | 153.38 | 15.98 |
| Without the smallest | 153.61 | 15.95 |
| Without the largest | 153.48 | 16.05 |

The potential was tested against r²SCAN+rVV10 in a cell of 48 atoms of F2, at rest and with every atom moved at random by about 0.06 Å along each axis, one way and then the opposite way. The part of the forces that changes sign is harmonic, and the part that keeps its sign is anharmonic.

| Part | DFT's rms force (eV/Å) | The potential's over DFT's, by least squares | Rms miss |
| --- | --- | --- | --- |
| Harmonic | 1.2776 | 1.00 | 2% |
| Anharmonic | 0.2322 | 0.98 | 2% |

Scaling each set of constants to match DFT gives a further row. The expansion goes as the cubic constants over the square of the harmonic ones, γ as their plain ratio, B as the harmonic ones, and the entropy as −1.5R times their logarithm.

| Value | Source | Arithmetic | Change |
| --- | --- | --- | --- |
| Volume expansion, first order (10⁻⁶/K) | supercell, mesh and strain | 15.62 − 15.72 | −0.10 |
| Volume expansion, first order (10⁻⁶/K) | the two theories | 15.98 − 15.72 | 0.26 |
| Volume expansion, first order (10⁻⁶/K) | the potential against DFT | 15.72 × (1.00²/0.98 − 1) | 0.32 |
| Volume expansion, quasi-harmonic over volume (10⁻⁶/K) | the two theories | 15.72 − 15.98 | −0.26 |
| Volume expansion, quasi-harmonic over volume (10⁻⁶/K) | the fit's range | 16.05 − 15.98 | 0.07 |
| Volume expansion, quasi-harmonic over volume (10⁻⁶/K) | the potential against DFT | 15.98 × (1.00²/0.98 − 1) | 0.33 |
| Grüneisen parameter, αBV/Cv | supercell, mesh and strain | 0.94 − 0.95 | −0.01 |
| Grüneisen parameter, αBV/Cv | the two theories | 0.26 × 0.0601, which is BV/Cv in 10⁶ K | 0.02 |
| Grüneisen parameter, αBV/Cv | the potential against DFT | 0.95 × (1.00/0.98 − 1) | 0.02 |
| Cp (J/(K mol of atoms)) | supercell, mesh and strain | 16.62 − 16.62 | 0.00 |
| Cp (J/(K mol of atoms)) | the expansion's bar | 2 × 0.42/15.72 × 0.08, which is Cp − Cv | 0.00 |
| Vibrational entropy (J/(K mol of atoms)) | supercell, mesh and strain | 14.02 − 14.02 | 0.00 |
| Vibrational entropy (J/(K mol of atoms)) | the potential against DFT | 1.5R × ln 1.00 | 0.00 |
| Static bulk modulus (GPa) | supercell, mesh and strain | 158.73 − 158.66 | 0.07 |
| Static bulk modulus (GPa) | the potential against DFT | 158.66 × (1/1.00 − 1) | 0.00 |
| Bulk modulus, quasi-harmonic over volume (GPa) | the fit's range | 153.61 − 153.38 | 0.23 |
| Bulk modulus, quasi-harmonic over volume (GPa) | the potential against DFT | 153.38 × (1/1.00 − 1) | 0.00 |

A value's bar is the root of the sum of the squares of its changes, and at least one in the last place that is printed.

## The polymorph's values

| At 300 K | Value | Error bar | The bar covers |
| --- | --- | --- | --- |
| Volume expansion, first order (10⁻⁶/K) | 15.7 | ±0.4 | supercell, mesh and strain; the two theories; the potential against DFT |
| Volume expansion, quasi-harmonic over volume (10⁻⁶/K) | 16.0 | ±0.4 | the two theories; the fit's range; the potential against DFT |
| Grüneisen parameter, αBV/Cv | 0.95 | ±0.03 | supercell, mesh and strain; the two theories; the potential against DFT |
| Cp (J/(K mol of atoms)) | 16.62 | ±0.01 | supercell, mesh and strain; the expansion's bar |
| Vibrational entropy (J/(K mol of atoms)) | 14.02 | ±0.01 | supercell, mesh and strain; the potential against DFT |
| Static bulk modulus (GPa) | 158.7 | ±0.1 | supercell, mesh and strain; the potential against DFT |
| Bulk modulus, quasi-harmonic over volume (GPa) | 153.4 | ±0.2 | the fit's range; the potential against DFT |
| Cp (J/(g K)) | 0.564 | ±0.001 | supercell, mesh and strain; the expansion's bar |
| Debye temperature of the hot limit, from the mean square frequency (K) | 956 | not calculated | nothing |

The linear expansion of F2 at 300 K, to first order and in 10⁻⁶/K, is:

| Run | Along a | Along b | Along c | Least principal value | Middle | Greatest |
| --- | --- | --- | --- | --- | --- | --- |
| Main | 5.7 | 4.8 | 5.4 | 3.6 | 5.1 | 7.1 |
| Repeated with other settings | 5.2 | 4.8 | 5.6 | 3.9 | 5.3 | 6.4 |

No bar covers anharmonicity beyond the quasi-harmonic level or the functional's error. The test against DFT enters only as overall ratios of the forces in a fixed cell, and strains nothing, so the potential's error can be far over these bars, most of all in the bulk modulus. No separate long-range electric term is added to the phonons, so the splitting of longitudinal from transverse optical modes is missing at Γ and rough near it. Values above room temperature assume that the phase survives.
